# The orderings of Sr2Eu2MnMo12Pb7O36 on framework F1

The nominal charges in Sr2Eu2MnMo12Pb7O36 are Sr +2, Eu +2, Mn +2, Mo +4, Pb +2 and O -2. This lists ways in which its elements can be arranged on one framework, each relaxed, atoms and cell together. These energies come from a learned interatomic potential, not from DFT, and are for static structures at zero pressure.

Framework F1 was taken from state S1. In its cell of 60 atoms, Mn, Sr, Eu and Pb share sites, which gives 23760 arrangements. With the shared sites taken as alike it has space group P1, and 1 symmetry operations map the cell on itself. 1684 distinct ones were relaxed. A lattice cluster expansion proposed most of them, by importance sampling, but every energy is the potential's own.

The mean cell, in Å and degrees: a 7.640, b 9.101, c 12.288, α 75.7, β 84.7, γ 66.7
Its other atoms, in fractional coordinates:
Mo 0.653 0.193 0.447
Mo 0.152 0.545 0.057
Mo 0.368 0.118 0.537
Mo 0.872 0.808 0.962
Mo 0.653 0.915 0.444
Mo 0.147 0.192 0.039
Mo 0.362 0.753 0.556
Mo 0.858 0.455 0.952
Mo 0.646 0.548 0.464
Mo 0.145 0.836 0.053
Mo 0.361 0.475 0.554
Mo 0.867 0.167 0.951
O 0.764 0.234 0.301
O 0.276 0.438 0.198
O 0.237 0.108 0.691
O 0.732 0.902 0.807
O 0.675 0.356 0.012
O 0.196 0.357 0.500
O 0.319 0.980 0.997
O 0.838 0.972 0.507
O 0.533 0.213 0.599
O 0.046 0.280 0.875
O 0.464 0.143 0.371
O 0.988 0.056 0.107
O 0.769 0.899 0.304
O 0.284 0.092 0.193
O 0.241 0.768 0.699
O 0.733 0.569 0.810
O 0.694 0.023 0.000
O 0.199 0.017 0.498
O 0.337 0.644 0.997
O 0.815 0.649 0.500
O 0.535 0.871 0.599
O 0.033 0.946 0.894
O 0.480 0.795 0.402
O 0.964 0.728 0.129
O 0.772 0.556 0.307
O 0.286 0.757 0.200
O 0.246 0.443 0.698
O 0.735 0.244 0.807
O 0.697 0.682 0.008
O 0.177 0.698 0.492
O 0.316 0.319 0.001
O 0.820 0.311 0.500
O 0.550 0.526 0.630
O 0.031 0.602 0.903
O 0.481 0.456 0.402
O 0.985 0.393 0.104
The shared sites:
1 0.563 0.507 0.196
2 0.429 0.838 0.835
3 0.423 0.498 0.827
4 0.534 0.187 0.168
5 0.572 0.844 0.159
6 0.988 0.033 0.667
7 0.502 0.146 0.817
8 0.022 0.301 0.322
9 0.879 0.726 0.691
10 0.146 0.942 0.309
11 0.989 0.366 0.675
12 0.029 0.633 0.337

Each line gives the elements on the shared sites in that order, the space group before relaxing if it isn't P1, the number of arrangements that symmetry makes the same as this one, the relaxed volume in Å³/atom, and the energy in meV per atom above the lowest state of Sr2Eu2MnMo12Pb7O36 that the search found. These are the 100 lowest of the 1684, in no order.

Mn Pb Sr Eu Eu Pb Pb Pb Pb Pb Pb Sr, ×1, 12.71, +3.6
Pb Pb Pb Pb Pb Eu Pb Pb Mn Sr Eu Sr, ×1, 12.87, +6.9
Pb Pb Pb Pb Sr Pb Pb Mn Pb Eu Sr Eu, ×1, 12.80, +9.3
Pb Pb Pb Pb Pb Pb Sr Mn Pb Eu Sr Eu, ×1, 12.76, +11.3
Eu Pb Sr Eu Mn Pb Sr Pb Pb Pb Pb Pb, ×1, 12.83, +8.7
Mn Pb Pb Eu Eu Pb Sr Pb Sr Pb Pb Pb, ×1, 12.71, +11.4
Pb Pb Pb Sr Pb Pb Pb Eu Pb Mn Sr Eu, ×1, 12.77, +3.7
Mn Eu Sr Sr Eu Pb Pb Pb Pb Pb Pb Pb, ×1, 12.94, +11.9
Mn Sr Pb Eu Eu Pb Pb Pb Sr Pb Pb Pb, ×1, 12.74, +8.1
Eu Sr Sr Eu Mn Pb Pb Pb Pb Pb Pb Pb, ×1, 12.86, +5.5
Pb Sr Pb Pb Pb Pb Pb Mn Pb Eu Sr Eu, ×1, 12.77, +8.2
Pb Sr Eu Eu Sr Pb Mn Pb Pb Pb Pb Pb, ×1, 12.87, +11.7
Sr Eu Eu Sr Mn Pb Pb Pb Pb Pb Pb Pb, ×1, 12.97, +10.6
Mn Sr Pb Eu Eu Sr Pb Pb Pb Pb Pb Pb, ×1, 12.78, +6.8
Pb Sr Eu Eu Mn Pb Sr Pb Pb Pb Pb Pb, ×1, 12.85, +11.1
Pb Mn Eu Eu Sr Pb Sr Pb Pb Pb Pb Pb, ×1, 12.89, +8.7
Pb Eu Eu Sr Pb Pb Mn Pb Pb Pb Pb Sr, ×1, 12.80, +11.9
Sr Eu Eu Sr Pb Pb Mn Pb Pb Pb Pb Pb, ×1, 12.90, +11.1
Mn Pb Pb Eu Eu Sr Sr Pb Pb Pb Pb Pb, ×1, 12.71, +12.2
Mn Pb Pb Eu Eu Pb Pb Pb Pb Pb Sr Sr, ×1, 12.71, +9.6
Pb Sr Pb Pb Pb Pb Pb Mn Pb Sr Eu Eu, ×1, 12.78, +8.5
Eu Pb Sr Eu Mn Pb Pb Sr Pb Pb Pb Pb, ×1, 12.81, +11.9
Pb Mn Eu Sr Pb Pb Eu Pb Pb Pb Pb Sr, ×1, 12.78, +11.9
Sr Mn Eu Sr Pb Pb Eu Pb Pb Pb Pb Pb, ×1, 12.88, +8.8
Pb Pb Pb Sr Pb Pb Pb Mn Pb Sr Eu Eu, ×1, 12.75, +10.5
Pb Pb Sr Pb Pb Pb Pb Mn Pb Eu Sr Eu, ×1, 12.75, +9.4
Pb Pb Pb Pb Sr Eu Pb Pb Mn Pb Eu Sr, ×1, 12.82, +10.5
Pb Sr Sr Eu Eu Pb Mn Pb Pb Pb Pb Pb, ×1, 12.88, +11.2
Mn Pb Sr Eu Eu Pb Pb Pb Sr Pb Pb Pb, ×1, 12.76, +5.6
Pb Mn Sr Eu Sr Pb Eu Pb Pb Pb Pb Pb, ×1, 12.84, +11.9
Pb Pb Pb Pb Pb Sr Pb Mn Sr Eu Pb Eu, ×1, 12.82, +7.3
Pb Pb Pb Pb Pb Eu Pb Mn Sr Pb Sr Eu, ×1, 12.77, +11.5
Mn Pb Pb Eu Eu Pb Sr Pb Pb Pb Pb Sr, ×1, 12.72, +10.5
Mn Pb Pb Eu Eu Sr Pb Pb Pb Pb Sr Pb, ×1, 12.78, +11.7
Pb Eu Sr Eu Sr Pb Mn Pb Pb Pb Pb Pb, ×1, 12.85, +9.9
Eu Sr Pb Eu Mn Pb Sr Pb Pb Pb Pb Pb, ×1, 12.83, +9.4
Pb Mn Eu Pb Sr Pb Eu Pb Pb Pb Pb Sr, ×1, 12.74, +11.2
Pb Eu Sr Eu Mn Pb Sr Pb Pb Pb Pb Pb, ×1, 12.79, +11.6
Sr Mn Eu Pb Sr Pb Eu Pb Pb Pb Pb Pb, ×1, 12.74, +9.5
Mn Sr Pb Eu Eu Pb Pb Pb Pb Pb Pb Sr, ×1, 12.72, +4.1
Pb Pb Pb Pb Pb Pb Pb Mn Sr Eu Eu Sr, ×1, 12.82, +9.4
Pb Sr Pb Pb Pb Eu Pb Pb Mn Pb Eu Sr, ×1, 12.79, +9.4
Eu Sr Pb Eu Mn Pb Pb Sr Pb Pb Pb Pb, ×1, 12.74, +11.7
Mn Sr Eu Sr Eu Pb Pb Pb Pb Pb Pb Pb, ×1, 12.80, +4.4
Pb Pb Pb Sr Pb Pb Pb Mn Pb Eu Sr Eu, ×1, 12.79, +9.4
Pb Pb Sr Pb Pb Pb Pb Mn Pb Sr Eu Eu, ×1, 12.80, +10.1
Mn Pb Pb Eu Eu Pb Pb Pb Sr Pb Sr Pb, ×1, 12.76, +8.3
Eu Pb Sr Eu Mn Pb Pb Pb Pb Pb Sr Pb, ×1, 12.79, +11.1
Mn Pb Sr Eu Eu Sr Pb Pb Pb Pb Pb Pb, ×1, 12.78, +2.9
Pb Pb Pb Pb Pb Eu Pb Sr Mn Pb Eu Sr, ×1, 12.88, +9.2
Pb Eu Eu Sr Sr Pb Mn Pb Pb Pb Pb Pb, ×1, 12.86, +11.0
Mn Sr Pb Eu Eu Pb Pb Pb Pb Pb Sr Pb, ×1, 12.75, +5.8
Sr Mn Eu Eu Pb Pb Sr Pb Pb Pb Pb Pb, ×1, 12.89, +8.8
Pb Pb Pb Pb Sr Pb Pb Mn Sr Pb Eu Eu, ×1, 12.74, +12.1
Sr Sr Eu Eu Mn Pb Pb Pb Pb Pb Pb Pb, ×1, 12.98, +10.2
Pb Sr Pb Pb Pb Pb Pb Mn Sr Eu Pb Eu, ×1, 12.75, +11.0
Pb Mn Eu Eu Sr Pb Pb Pb Pb Pb Pb Sr, ×1, 12.79, +10.1
Eu Sr Pb Eu Mn Sr Pb Pb Pb Pb Pb Pb, ×1, 12.72, +11.2
Sr Mn Eu Eu Sr Pb Pb Pb Pb Pb Pb Pb, ×1, 12.85, +9.4
Pb Sr Eu Eu Pb Pb Mn Pb Pb Pb Pb Sr, ×1, 12.82, +11.8
Sr Sr Eu Eu Pb Pb Mn Pb Pb Pb Pb Pb, ×1, 12.90, +11.0
Pb Pb Pb Pb Pb Eu Pb Sr Mn Sr Eu Pb, ×1, 12.79, +11.6
Mn Pb Pb Eu Eu Sr Pb Pb Pb Pb Pb Sr, ×1, 12.77, +10.0
Sr Pb Eu Eu Mn Pb Sr Pb Pb Pb Pb Pb, ×1, 12.87, +11.2
Pb Mn Eu Sr Sr Pb Eu Pb Pb Pb Pb Pb, ×1, 12.85, +9.4
Mn Pb Sr Eu Eu Pb Pb Sr Pb Pb Pb Pb, ×1, 12.68, +10.3
Pb Sr Eu Sr Eu Pb Mn Pb Pb Pb Pb Pb, ×1, 12.84, +8.4
Mn Pb Pb Eu Eu Pb Sr Pb Pb Pb Sr Pb, ×1, 12.74, +9.3
Mn Pb Sr Eu Eu Pb Sr Pb Pb Pb Pb Pb, ×1, 12.79, +6.3
Mn Eu Sr Eu Sr Pb Pb Pb Pb Pb Pb Pb, ×1, 12.84, +7.6
Mn Eu Sr Eu Pb Pb Sr Pb Pb Pb Pb Pb, ×1, 12.80, +12.2
Mn Pb Pb Eu Eu Pb Pb Pb Sr Pb Pb Sr, ×1, 12.60, +9.6
Eu Pb Sr Eu Mn Pb Pb Pb Pb Pb Pb Sr, ×1, 12.82, +11.3
Mn Sr Pb Eu Eu Pb Pb Pb Pb Sr Pb Pb, ×1, 12.80, +11.7
Eu Sr Pb Eu Mn Pb Pb Pb Sr Pb Pb Pb, ×1, 12.79, +10.1
Mn Sr Sr Eu Eu Pb Pb Pb Pb Pb Pb Pb, ×1, 12.78, 0.0
Pb Pb Sr Pb Pb Pb Pb Mn Sr Pb Eu Eu, ×1, 12.74, +11.0
Pb Pb Pb Pb Pb Pb Pb Mn Sr Sr Eu Eu, ×1, 12.84, +4.6
Mn Pb Eu Eu Sr Pb Sr Pb Pb Pb Pb Pb, ×1, 12.82, +11.8
Pb Pb Pb Pb Pb Sr Pb Mn Pb Eu Sr Eu, ×1, 12.74, +10.3
Mn Sr Eu Eu Sr Pb Pb Pb Pb Pb Pb Pb, ×1, 12.82, +5.2
Mn Eu Sr Eu Pb Pb Pb Pb Pb Pb Sr Pb, ×1, 12.80, +10.7
Eu Pb Sr Eu Mn Sr Pb Pb Pb Pb Pb Pb, ×1, 12.79, +9.8
Pb Pb Sr Pb Pb Pb Pb Mn Sr Eu Pb Eu, ×1, 12.81, +8.9
Mn Pb Sr Eu Eu Pb Pb Pb Pb Pb Sr Pb, ×1, 12.74, +6.4
Pb Pb Pb Pb Pb Eu Pb Mn Pb Sr Sr Eu, ×1, 12.75, +11.6
Pb Eu Sr Sr Eu Pb Mn Pb Pb Pb Pb Pb, ×1, 12.86, +12.1
Pb Pb Sr Pb Pb Sr Pb Mn Pb Eu Pb Eu, ×1, 12.82, +12.2
Sr Mn Sr Eu Pb Pb Eu Pb Pb Pb Pb Pb, ×1, 12.84, +11.8
Pb Pb Pb Pb Pb Pb Pb Mn Sr Eu Sr Eu, ×1, 12.84, +4.5
Pb Pb Sr Pb Pb Eu Pb Pb Mn Sr Eu Pb, ×1, 12.92, +12.1
Sr Mn Sr Eu Eu Pb Pb Pb Pb Pb Pb Pb, ×1, 12.85, +11.8
Mn Pb Sr Eu Eu Pb Pb Pb Pb Sr Pb Pb, ×1, 12.78, +11.8
Eu Sr Pb Eu Mn Pb Pb Pb Pb Pb Pb Sr, ×1, 12.75, +11.0
Pb Pb Sr Eu Eu Pb Mn Pb Pb Pb Pb Sr, ×1, 12.85, +12.3
Sr Eu Sr Eu Mn Pb Pb Pb Pb Pb Pb Pb, ×1, 12.99, +10.1
Pb Pb Pb Pb Pb Sr Pb Mn Pb Sr Eu Eu, ×1, 12.80, +8.5
Sr Eu Sr Eu Pb Pb Mn Pb Pb Pb Pb Pb, ×1, 12.87, +9.6
Mn Sr Pb Eu Eu Pb Sr Pb Pb Pb Pb Pb, ×1, 12.80, +7.7
Pb Eu Sr Eu Pb Pb Mn Pb Pb Pb Pb Sr, ×1, 12.79, +10.4

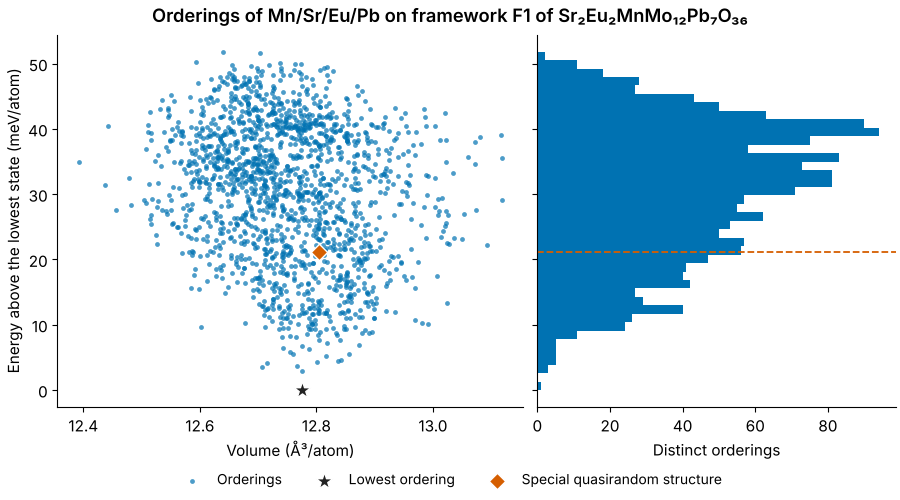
A sample of 1,684 orderings of Mn/Sr/Eu/Pb in the 60-atom cell of framework F1, weighted towards low energies, lies from 0.0 to +51.8 meV/atom once relaxed. The special quasirandom structure lies at +21.1.
